# Photoelasticity: Ta4Se3O19, polymorph S1

The nominal charges in Ta4Se3O19 are Ta +5, Se +6 and O -2.

The modes are from r²SCAN+rVV10, and the response to a field from HSE06, in our DFT code. The log of the vibrations tells of the spins.

A strain changes the refractive indices. The photoelastic tensor p is the slope of the inverse of ε∞ against the strain.

The relaxed cell was strained in each of the six ways, in both senses, with the atoms held at their fractional places. The stress in GPa, positive in tension, and the forces in eV/Å are from r²SCAN+rVV10 on a mesh of 5×5×4 k-points. ε∞ is from HSE06 on a mesh of 3×3×2. Shears are engineering strains, and tensors are listed as xx, yy, zz, yz, xz and xy. Our DFT code returned:

```
strain xx +1%
stress 3.3559 1.1926 1.0064 -0.0865 0.0495 0.2410
ε∞ 3.721590 3.761291 3.853135 -0.136363 -0.080460 0.064985
O1 0.42096 -0.05143 -0.07628
O2 0.07680 -0.01102 0.00272
O3 0.00900 -0.02741 -0.01828
O4 -0.16338 0.06879 0.07059
O5 -0.02646 -0.05014 -0.02898
O6 -0.06751 0.04092 -0.01305
O7 -0.03118 -0.02875 -0.01341
O8 -0.10218 -0.05293 0.00314
O9 -0.08818 0.00467 0.02749
O10 -0.06369 0.11273 -0.03180
O11 0.01314 -0.01852 -0.02815
O12 0.44626 0.32534 -0.10025
O13 -0.00258 0.03356 -0.05912
O14 0.05586 -0.06036 0.02394
O15 -0.00617 -0.12281 -0.07484
O16 -0.44590 -0.32047 0.08410
O17 0.05214 0.08475 0.02591
O18 -0.21184 -0.04646 0.03141
O19 -0.14856 -0.04020 -0.00025
Se1 0.34883 0.15001 0.00571
Se2 0.44721 -0.08202 0.04457
Se3 -0.41696 0.05431 0.08862
Ta1 0.02996 0.16690 0.05182
Ta2 -0.02316 -0.12247 0.05497
Ta3 -0.06225 -0.03945 -0.16004
Ta4 -0.04020 0.03247 0.08950

strain xx -1%
stress -3.5929 -1.2990 -1.0971 0.0899 -0.0544 -0.2549
ε∞ 3.666445 3.771361 3.859244 -0.134223 -0.079100 0.064498
O1 -0.48168 0.05842 0.08848
O2 -0.07990 0.01396 -0.00211
O3 -0.00745 0.02416 0.01444
O4 0.19200 -0.07939 -0.07872
O5 0.03172 0.04574 0.03156
O6 0.06878 -0.03669 0.00911
O7 0.03046 0.03134 0.01788
O8 0.10235 0.05378 -0.00219
O9 0.08990 -0.00605 -0.03111
O10 0.07514 -0.11794 0.03864
O11 -0.01065 0.01570 0.03518
O12 -0.46822 -0.34915 0.10659
O13 0.00385 -0.03807 0.05706
O14 -0.06825 0.06486 -0.02456
O15 -0.00171 0.13209 0.08598
O16 0.46726 0.34363 -0.08984
O17 -0.05263 -0.08637 -0.02626
O18 0.23193 0.05284 -0.04238
O19 0.16289 0.04885 0.01012
Se1 -0.36513 -0.15894 -0.00535
Se2 -0.49192 0.09086 -0.05011
Se3 0.47775 -0.05800 -0.09754
Ta1 -0.02604 -0.17519 -0.06171
Ta2 0.01488 0.13066 -0.05659
Ta3 0.06501 0.03693 0.16378
Ta4 0.03960 -0.03804 -0.09035

strain yy +1%
stress 1.1952 3.2807 1.1736 -0.1396 -0.0416 -0.0273
ε∞ 3.692218 3.799810 3.854215 -0.137662 -0.079775 0.065593
O1 -0.03267 -0.08115 -0.03130
O2 0.11438 0.03084 0.04777
O3 -0.02497 0.06993 0.09452
O4 -0.03415 0.00710 0.01685
O5 -0.03564 -0.07349 -0.01054
O6 -0.09206 -0.01521 0.00540
O7 -0.01292 -0.08299 -0.02479
O8 -0.07327 -0.04002 -0.07464
O9 -0.08655 0.04351 0.06382
O10 0.02620 0.10461 0.00966
O11 0.05001 -0.09970 0.00561
O12 0.22685 0.17326 -0.04898
O13 -0.01691 0.17083 0.07196
O14 -0.10302 -0.38891 0.04610
O15 -0.09044 -0.12405 -0.02613
O16 -0.23248 -0.16104 0.03692
O17 0.09717 0.18667 -0.05390
O18 -0.03619 0.01432 -0.02686
O19 -0.02389 0.07754 0.07699
Se1 0.19734 -0.15951 0.04877
Se2 0.06922 0.29353 -0.06171
Se3 0.26444 0.23133 -0.12865
Ta1 -0.06625 -0.14691 -0.07511
Ta2 -0.02299 0.16544 0.02459
Ta3 -0.04891 -0.13866 0.07414
Ta4 -0.01232 -0.05727 -0.06048

strain yy -1%
stress -1.2963 -3.5044 -1.2748 0.1522 0.0451 0.0365
ε∞ 3.695096 3.734103 3.858244 -0.132975 -0.079802 0.063658
O1 0.02751 0.08646 0.03346
O2 -0.12369 -0.04659 -0.05284
O3 0.02599 -0.07471 -0.10247
O4 0.03873 -0.00870 -0.01643
O5 0.03271 0.08308 0.01067
O6 0.10451 0.02516 -0.01222
O7 0.01252 0.08508 0.03035
O8 0.07959 0.05100 0.07538
O9 0.08999 -0.04441 -0.06778
O10 -0.02849 -0.10656 -0.01141
O11 -0.05515 0.10692 -0.00424
O12 -0.23589 -0.17784 0.04983
O13 0.01970 -0.17743 -0.08043
O14 0.12192 0.43852 -0.05285
O15 0.09952 0.13091 0.02597
O16 0.24137 0.16406 -0.03713
O17 -0.10560 -0.19578 0.05996
O18 0.03656 -0.01499 0.02774
O19 0.02517 -0.08011 -0.07866
Se1 -0.20969 0.16411 -0.04901
Se2 -0.07803 -0.31625 0.06995
Se3 -0.28307 -0.27194 0.14123
Ta1 0.07091 0.17413 0.08253
Ta2 0.03240 -0.18377 -0.02775
Ta3 0.04894 0.14084 -0.08028
Ta4 0.01151 0.04880 0.06644

strain zz +1%
stress 1.0072 1.1692 3.4479 0.1767 -0.2316 0.0490
ε∞ 3.689958 3.765037 3.892184 -0.138674 -0.081078 0.064860
O1 -0.01673 -0.03101 -0.05582
O2 0.01271 0.00482 0.02891
O3 -0.06284 0.18335 0.27378
O4 0.02391 -0.00551 0.06665
O5 -0.00883 -0.00513 -0.01940
O6 -0.05173 -0.00188 -0.00628
O7 0.01003 -0.14955 -0.21614
O8 -0.07283 0.05612 -0.17759
O9 -0.13465 0.03473 0.06978
O10 0.00234 0.09746 0.02797
O11 -0.12019 0.07883 -0.27578
O12 0.01742 -0.00054 0.00934
O13 -0.07436 0.18420 0.03479
O14 0.03866 0.01272 0.01233
O15 0.04051 -0.01074 -0.07502
O16 -0.00804 -0.01710 0.01216
O17 -0.04781 0.04842 0.20403
O18 -0.04193 0.01844 -0.16732
O19 -0.05364 0.02670 0.08999
Se1 0.14417 -0.28067 -0.07140
Se2 -0.03442 0.18688 0.40773
Se3 0.22113 -0.36837 -0.03755
Ta1 0.20196 0.14919 0.07085
Ta2 -0.13176 -0.12907 -0.06791
Ta3 0.06275 0.08310 -0.04970
Ta4 0.08414 -0.16539 -0.08834

strain zz -1%
stress -1.0965 -1.2797 -3.6962 -0.1960 0.2605 -0.0479
ε∞ 3.697114 3.767548 3.821533 -0.131961 -0.078589 0.064625
O1 0.01035 0.03231 0.05881
O2 -0.01261 -0.00510 -0.02880
O3 0.06736 -0.19989 -0.29495
O4 -0.02351 0.00489 -0.06981
O5 0.00950 0.00430 0.02051
O6 0.05566 0.00907 -0.00072
O7 -0.01005 0.17009 0.24276
O8 0.07746 -0.06693 0.19603
O9 0.14566 -0.03793 -0.07475
O10 0.00115 -0.10086 -0.02703
O11 0.13582 -0.09354 0.30827
O12 -0.02066 -0.00121 -0.01095
O13 0.07747 -0.20321 -0.02576
O14 -0.03751 -0.00742 -0.00990
O15 -0.04337 0.01106 0.07754
O16 0.00989 0.02059 -0.01384
O17 0.05936 -0.04286 -0.22927
O18 0.03460 -0.02595 0.19212
O19 0.05116 -0.03366 -0.09831
Se1 -0.15825 0.30481 0.07255
Se2 0.03676 -0.20950 -0.44975
Se3 -0.23919 0.39720 0.03347
Ta1 -0.21426 -0.15246 -0.07934
Ta2 0.13870 0.13745 0.06323
Ta3 -0.06047 -0.08756 0.04957
Ta4 -0.09106 0.17631 0.09834

strain yz +2%
stress -0.2205 -0.3690 0.2690 2.7556 0.0969 -0.1328
ε∞ 3.693372 3.758545 3.858615 -0.095810 -0.080002 0.064103
O1 -0.03920 -0.08531 -0.04921
O2 -0.01419 0.06281 0.00980
O3 -0.07901 0.28282 0.36299
O4 -0.04855 0.04603 -0.02571
O5 0.00967 -0.02534 0.02016
O6 0.13068 0.01207 0.00505
O7 0.06336 -0.06464 -0.31564
O8 0.10189 -0.05781 0.15514
O9 -0.16466 0.05482 0.09288
O10 0.06284 0.06181 0.12947
O11 0.11282 -0.09086 0.22926
O12 -0.12077 -0.09631 0.00566
O13 -0.13001 0.16003 0.38399
O14 0.06926 0.13516 -0.08629
O15 -0.05231 -0.07881 -0.03412
O16 0.13709 0.08308 -0.04231
O17 -0.09588 -0.09788 0.02343
O18 0.02455 -0.07986 0.12288
O19 0.05326 0.16950 0.16972
Se1 0.02881 0.07778 -0.57352
Se2 -0.08943 -0.11391 0.45448
Se3 -0.08899 -0.25973 -0.74523
Ta1 0.06017 -0.07189 0.32370
Ta2 -0.10401 0.05223 -0.31612
Ta3 -0.22168 0.18589 -0.05113
Ta4 0.39425 -0.26168 -0.24931

strain yz -2%
stress 0.1317 0.2150 -0.4779 -2.7743 -0.0861 0.1404
ε∞ 3.695370 3.776511 3.856189 -0.175050 -0.079633 0.065356
O1 0.03301 0.08577 0.04955
O2 0.01482 -0.06263 -0.01064
O3 0.08871 -0.30511 -0.40269
O4 0.04987 -0.04642 0.02235
O5 -0.01065 0.02259 -0.01899
O6 -0.11272 0.00017 -0.01319
O7 -0.06734 0.07179 0.33404
O8 -0.08891 0.04641 -0.12740
O9 0.18916 -0.05468 -0.09874
O10 -0.07381 -0.07172 -0.13589
O11 -0.10645 0.09112 -0.21197
O12 0.11652 0.09343 -0.00639
O13 0.14083 -0.19073 -0.41160
O14 -0.06496 -0.12034 0.08665
O15 0.05210 0.08288 0.03417
O16 -0.13337 -0.07906 0.04394
O17 0.08881 0.08498 -0.02058
O18 -0.02750 0.07671 -0.11162
O19 -0.05860 -0.18360 -0.18932
Se1 -0.05259 -0.02805 0.57151
Se2 0.08239 0.07727 -0.46217
Se3 0.06550 0.29606 0.77380
Ta1 -0.07896 0.07172 -0.32567
Ta2 0.11629 -0.04509 0.32209
Ta3 0.22991 -0.18323 0.03802
Ta4 -0.39208 0.26977 0.27077

strain xz +2%
stress 0.0408 -0.1336 -0.5683 0.0920 2.3082 -0.2044
ε∞ 3.688609 3.761436 3.850473 -0.136948 -0.051569 0.064951
O1 -0.19128 -0.02250 0.06948
O2 0.02091 -0.02896 0.02882
O3 0.03619 -0.09183 -0.15783
O4 0.11802 -0.04595 0.04323
O5 -0.01815 -0.01501 0.00931
O6 -0.01435 0.10278 -0.11266
O7 -0.00806 0.10101 0.11524
O8 -0.02622 0.12474 -0.17358
O9 0.07110 -0.13960 -0.23370
O10 -0.05159 0.13431 -0.00713
O11 -0.12059 0.08809 -0.25008
O12 -0.19094 -0.12518 0.05015
O13 -0.04986 -0.11032 -0.00623
O14 0.10493 0.08121 0.01175
O15 -0.15357 -0.02805 0.09457
O16 0.17030 0.13405 -0.02475
O17 -0.01920 -0.13923 -0.08304
O18 0.16742 0.03987 0.03732
O19 -0.01908 0.03835 -0.00545
Se1 -0.03469 -0.02668 0.33993
Se2 0.16246 -0.10846 -0.07176
Se3 0.14967 -0.08590 0.47370
Ta1 0.06820 0.13878 0.25496
Ta2 -0.05654 -0.14424 -0.46907
Ta3 -0.39221 -0.23447 -0.07378
Ta4 0.27708 0.36320 0.14063

strain xz -2%
stress -0.1676 0.0394 0.4147 -0.0919 -2.3113 0.1806
ε∞ 3.700265 3.771927 3.863500 -0.133682 -0.108048 0.064560
O1 0.17983 0.02765 -0.06936
O2 -0.02215 0.03297 -0.02616
O3 -0.03460 0.08428 0.15282
O4 -0.13148 0.05236 -0.05734
O5 0.01851 0.01319 -0.00786
O6 0.01659 -0.10065 0.11110
O7 0.01474 -0.09306 -0.12001
O8 0.02680 -0.12757 0.17552
O9 -0.06815 0.13120 0.22109
O10 0.07078 -0.14871 0.01780
O11 0.12768 -0.09760 0.27376
O12 0.18666 0.12082 -0.05181
O13 0.05511 0.09938 0.00946
O14 -0.10608 -0.07625 -0.01291
O15 0.13643 0.02679 -0.08293
O16 -0.16610 -0.12942 0.02936
O17 0.02163 0.13273 0.06941
O18 -0.14294 -0.03468 -0.03223
O19 0.03266 -0.03753 -0.00077
Se1 0.02874 0.03708 -0.33908
Se2 -0.16993 0.10151 0.06825
Se3 -0.15192 0.10216 -0.49101
Ta1 -0.09578 -0.15652 -0.25366
Ta2 0.07599 0.16887 0.47448
Ta3 0.38458 0.23486 0.09703
Ta4 -0.28765 -0.36386 -0.15492

strain xy +2%
stress 0.4048 -0.1493 0.0466 -0.1319 -0.1968 2.6585
ε∞ 3.694310 3.762636 3.855735 -0.137803 -0.079711 0.093761
O1 -0.08391 0.00007 -0.01107
O2 -0.09634 0.05230 -0.03946
O3 0.01073 -0.07437 -0.08530
O4 0.19679 -0.07915 -0.02693
O5 0.04473 -0.00102 0.03320
O6 0.05257 -0.18102 0.11276
O7 -0.08401 -0.03159 0.05538
O8 -0.03642 -0.15370 0.07513
O9 0.02904 -0.10423 -0.10680
O10 0.18844 0.13806 0.10329
O11 0.00124 0.08149 0.08603
O12 0.65393 0.45342 -0.12555
O13 0.12187 -0.07965 -0.15013
O14 -0.16047 -0.25718 0.05472
O15 -0.19558 -0.19273 -0.03114
O16 -0.63343 -0.46780 0.13093
O17 0.14249 0.14100 -0.01391
O18 -0.05192 -0.04480 -0.04799
O19 -0.12628 -0.06538 0.01653
Se1 0.17877 0.46790 0.04882
Se2 -0.14995 0.19175 -0.06778
Se3 -0.01359 0.59829 -0.07203
Ta1 0.48732 0.08936 0.07042
Ta2 -0.37834 -0.17150 -0.14116
Ta3 -0.10803 -0.16737 -0.18197
Ta4 0.01029 -0.14213 0.31403

strain xy -2%
stress -0.5879 -0.0215 -0.1475 0.1411 0.1881 -2.6748
ε∞ 3.694669 3.771369 3.857283 -0.132728 -0.079870 0.035369
O1 0.08395 0.00529 0.01747
O2 0.08145 -0.02728 0.04065
O3 -0.01235 0.07552 0.07752
O4 -0.18334 0.07447 0.02327
O5 -0.03420 0.00758 -0.02388
O6 -0.04788 0.18262 -0.11381
O7 0.08532 0.03310 -0.05193
O8 0.04161 0.15815 -0.07508
O9 -0.02276 0.09946 0.09741
O10 -0.20240 -0.15015 -0.11743
O11 -0.00851 -0.07172 -0.08204
O12 -0.70929 -0.48915 0.14013
O13 -0.12216 0.07235 0.14422
O14 0.16035 0.27955 -0.05860
O15 0.22431 0.22590 0.03499
O16 0.69066 0.50263 -0.14384
O17 -0.15804 -0.15997 0.02559
O18 0.05649 0.04419 0.05001
O19 0.14065 0.07186 -0.01456
Se1 -0.22354 -0.48720 -0.04864
Se2 0.12939 -0.19787 0.06683
Se3 0.00578 -0.62199 0.07433
Ta1 -0.46042 -0.11618 -0.07629
Ta2 0.35546 0.17077 0.13762
Ta3 0.12126 0.16534 0.19219
Ta4 0.00815 0.15274 -0.31614
```

For the strain xx, ε∞ xx has the slope (3.721590 − 3.666445)/0.02 = 2.7572. The slope of the inverse is −ε∞⁻¹ (slope) ε∞⁻¹. Here and for the indices, ε∞ is the unstrained one of the permittivity's run, from a mesh of 4×4×3, whose xx, yy, zz, yz, xz and xy are 3.6981, 3.7764, 3.8728, -0.1313, -0.0803, 0.0652. With the light's pairs xx, yy, zz, yz, xz and xy as rows and the strains as columns, and averaged over the symmetry, p with the atoms held is:

```
-0.202   0.011   0.026   0.004   0.017   0.004
 0.036  -0.230   0.010   0.022   0.019   0.019
 0.021   0.014  -0.234  -0.013   0.018   0.003
 0.009   0.009   0.015  -0.135   0.009   0.007
 0.001   0.000   0.004   0.003  -0.098  -0.004
 0.001  -0.003  -0.001  -0.001  -0.005  -0.105
```

The strain's forces shift the atoms by the inverse of the force constants times those forces, and the Raman tensors turn the shifts into a further change of ε∞, 4π/V times their product. That adds:

```
 0.234   0.118   0.109  -0.002  -0.024   0.044
 0.118   0.203   0.154  -0.007   0.001   0.014
 0.102   0.125   0.206   0.055  -0.017  -0.007
-0.005   0.006   0.029   0.060  -0.017  -0.009
 0.022  -0.021  -0.029  -0.007   0.027   0.009
 0.001   0.009   0.016  -0.004   0.012   0.024
```

So the whole tensor is:

```
 0.033   0.129   0.136   0.002  -0.007   0.048
 0.154  -0.026   0.164   0.016   0.020   0.034
 0.123   0.139  -0.029   0.042   0.001  -0.004
 0.004   0.015   0.044  -0.075  -0.009  -0.002
 0.023  -0.021  -0.025  -0.004  -0.071   0.005
 0.003   0.006   0.015  -0.005   0.007  -0.081
```

The strain zz was repeated from a mesh of 4×4×3, which returned these values of ε∞ for its two senses:

```
3.694919 3.775497 3.909288 -0.134774 -0.081588 0.065397
3.702013 3.777929 3.838554 -0.127908 -0.079053 0.065193
```

Its largest entry is p₂₃ = 0.164. The tests of the frequencies move the ions' part by up to 0.0010, and an error of 3% in every Raman tensor, half of the largest change that the finer mesh made in a tensor's square, by up to 0.0081. That repeat moves its column by up to 0.0005. In quadrature, and rounded up, that is ±0.009. The cutoff and the size of the strains weren't tested.

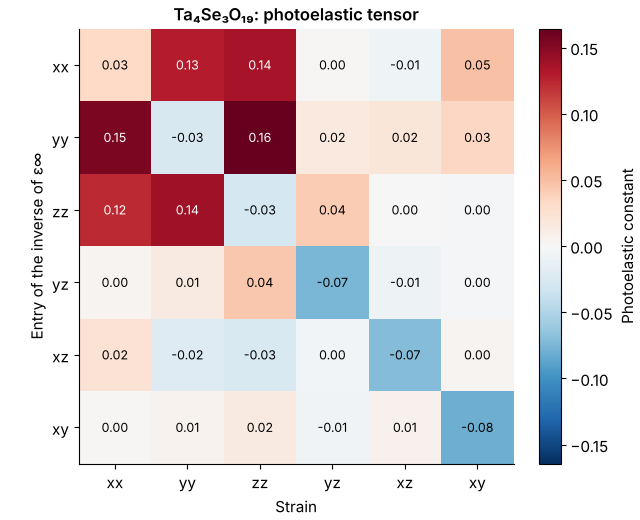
The photoelastic constants of polymorph S1 of Ta4Se3O19, with the atoms free: the change of each entry of the inverse of ε∞ for each strain.

The same stresses and forces give the elastic constants in GPa, with the atoms free:

```
124.6   40.0   51.1   -2.6   -2.2    2.7
 40.0  133.8   47.3   -9.4   -3.6    3.5
 51.1   47.3  145.2  -22.2  -17.8    3.2
 -2.6   -9.4  -22.2   55.6   11.3   -3.1
 -2.2   -3.6  -17.8   11.3   37.0   -3.0
  2.7    3.5    3.2   -3.1   -3.0   47.2
```

Their inverse gives the strains for a pressure of 1 GPa as -0.4854, -0.4753, -0.4245, -0.2274, -0.2052, 0.0642%. Through p, ε∞ then changes by 0.01810, 0.01965 and 0.01867 along x, y and z, and over 2n that is 0.00471, 0.00505 and 0.00474 in the index for each GPa.

Sound bends light in proportion to n⁶p²/ρv³. The density ρ is 5920 kg/m³, and the speed v of a compression along each axis, taken as √(C/ρ) with that axis's own constant, is 4588, 4754 and 4952 m/s. With the light's polarisation as rows and the sound's direction as columns, the figures in 10⁻¹⁵ s³/kg are:

```
0.10  1.32  1.29
2.24  0.06  2.02
1.54  1.78  0.07
```

That leaves out the coupling to shear waves along an axis of low symmetry.

The error bars are numerical, and rounded up. They leave out the functional's own error, which is usually the larger, and all effects of temperature.

These are this log's own runs. The modes and the unstrained crystal's tensors are from those of the earlier logs, whose wall times name their builds.

```
Our DFT code, r²SCAN+rVV10 with spin, the stress and forces of a strained cell: 26 atoms (P1 at rest), 5×5×4 k-points, 500 eV, 22 s (median of 12 runs) on one NVIDIA H100 GPU
Our DFT code, HSE06 with spin, ε∞ of a strained cell: 26 atoms (P1 at rest), 3×3×2 k-points, 500 eV, 88 s (median of 12 runs) on one NVIDIA H100 GPU
Our DFT code, HSE06 with spin, ε∞ of a strained cell, from a finer mesh: 26 atoms (P1 at rest), 4×4×3 k-points, 500 eV, 3.6 min (median of 2 runs) on one NVIDIA H100 GPU
```
